# Photoelasticity: Si3Sn2Se9O, polymorph F2

The nominal charges in Si3Sn2Se9O are Si +4, Sn +4, Se -2 and O -2.

The state of this polymorph that was run is F2-1.

The modes are from r²SCAN+rVV10, and the response to a field from r²SCAN, in our DFT code.

A strain changes the refractive indices. The photoelastic tensor p is the slope of the inverse of ε∞ against the strain.

The relaxed cell was strained in each of the six ways, in both senses, with the atoms held at their fractional places. The stress in GPa, positive in tension, and the forces in eV/Å are from r²SCAN+rVV10 on a mesh of 4×4×2 k-points. ε∞ is from r²SCAN on a mesh of 3×3×2. That was only the starting mesh: at a gap of 1.83 eV our DFT code was left to choose the final one, which needn't settle ε∞ itself, and a finer start needn't end on a finer mesh. Shears are engineering strains, and tensors are listed as xx, yy, zz, yz, xz and xy. Our DFT code returned:

```
strain xx +1%
stress 1.1780 0.5105 0.3930 0.0000 0.1081 0.0000
ε∞ 6.171157 6.236942 6.240555 0.000000 -0.046025 0.000000
O1 0.02721 0.00957 0.11225
O2 -0.07870 0.03966 -0.05925
O3 -0.02721 0.00957 -0.11225
O4 0.07870 0.03966 0.05925
Si1 -0.00613 -0.07616 -0.00896
Si2 0.00351 -0.07004 -0.00006
Si3 -0.13009 -0.17068 0.01830
Si4 0.00000 -0.04028 0.00000
Si5 0.01564 -0.08957 0.04654
Si6 -0.00675 -0.07519 -0.01314
Si7 0.13009 -0.17068 -0.01830
Si8 -0.00351 -0.07004 0.00006
Si9 0.00613 -0.07616 0.00896
Si10 0.00000 0.18293 0.00000
Si11 0.00675 -0.07519 0.01314
Si12 -0.01564 -0.08957 -0.04654
Se1 0.10423 0.03963 0.06265
Se2 -0.12658 0.04415 -0.06902
Se3 0.13501 0.02111 -0.00477
Se4 -0.16616 0.00937 -0.00833
Se5 0.07689 0.04478 0.06613
Se6 -0.08666 0.05092 -0.04437
Se7 0.13754 -0.00227 0.00256
Se8 -0.15481 0.02013 0.00372
Se9 -0.07130 0.03547 -0.05665
Se10 0.15673 0.03346 -0.00456
Se11 -0.13781 0.01547 0.00454
Se12 0.08731 0.04241 0.05648
Se13 -0.08159 0.03950 -0.06283
Se14 0.15054 0.01506 0.00696
Se15 -0.07749 0.02329 0.01311
Se16 0.09648 0.03646 0.06486
Se17 -0.09300 0.03896 -0.06665
Se18 0.17200 0.03276 0.00774
Se19 0.09300 0.03896 0.06665
Se20 -0.09648 0.03646 -0.06486
Se21 0.07749 0.02329 -0.01311
Se22 -0.15054 0.01506 -0.00696
Se23 0.08159 0.03950 0.06283
Se24 -0.08731 0.04241 -0.05648
Se25 0.13781 0.01547 -0.00454
Se26 -0.15673 0.03346 0.00456
Se27 0.07130 0.03547 0.05665
Se28 0.15481 0.02013 -0.00372
Se29 -0.13754 -0.00227 -0.00256
Se30 0.08666 0.05092 0.04437
Se31 -0.07689 0.04478 -0.06613
Se32 0.16616 0.00937 0.00833
Se33 -0.13501 0.02111 0.00477
Se34 0.12658 0.04415 0.06902
Se35 -0.10423 0.03963 -0.06265
Se36 -0.17200 0.03276 -0.00774
Sn1 -0.00620 -0.04760 0.00030
Sn2 -0.03186 -0.04379 -0.03956
Sn3 0.00783 -0.03875 0.01848
Sn4 0.00595 -0.04944 -0.00022
Sn5 -0.00595 -0.04944 0.00022
Sn6 -0.00783 -0.03875 -0.01848
Sn7 0.03186 -0.04379 0.03956
Sn8 0.00620 -0.04760 -0.00030

strain xx -1%
stress -1.2321 -0.5509 -0.4172 0.0000 -0.1297 0.0000
ε∞ 6.113953 6.215128 6.221011 0.000000 -0.059498 0.000000
O1 -0.03474 -0.01220 -0.12189
O2 0.07680 -0.04162 0.05914
O3 0.03474 -0.01220 0.12189
O4 -0.07680 -0.04162 -0.05914
Si1 0.00715 0.08524 0.01031
Si2 -0.00348 0.07837 -0.00130
Si3 0.13502 0.18656 -0.01855
Si4 0.00000 0.04691 0.00000
Si5 -0.02257 0.09797 -0.05047
Si6 0.00877 0.08404 0.01351
Si7 -0.13502 0.18656 0.01855
Si8 0.00348 0.07837 0.00130
Si9 -0.00715 0.08524 -0.01031
Si10 0.00000 -0.19480 0.00000
Si11 -0.00877 0.08404 -0.01351
Si12 0.02257 0.09797 0.05047
Se1 -0.10993 -0.04278 -0.06668
Se2 0.13532 -0.04887 0.07626
Se3 -0.14000 -0.02511 -0.00002
Se4 0.17252 -0.01279 0.01341
Se5 -0.08073 -0.04768 -0.07087
Se6 0.09101 -0.05342 0.04695
Se7 -0.14218 -0.00107 -0.00690
Se8 0.16066 -0.02506 -0.00008
Se9 0.07598 -0.03966 0.05965
Se10 -0.16329 -0.04063 0.00178
Se11 0.14273 -0.01936 0.00049
Se12 -0.09083 -0.04527 -0.06056
Se13 0.08600 -0.04153 0.06772
Se14 -0.15902 -0.02013 -0.01182
Se15 0.07655 -0.02556 -0.01031
Se16 -0.10201 -0.04010 -0.06941
Se17 0.09808 -0.04117 0.07352
Se18 -0.17691 -0.03728 -0.01195
Se19 -0.09808 -0.04117 -0.07352
Se20 0.10201 -0.04010 0.06941
Se21 -0.07655 -0.02556 0.01031
Se22 0.15902 -0.02013 0.01182
Se23 -0.08600 -0.04153 -0.06772
Se24 0.09083 -0.04527 0.06056
Se25 -0.14273 -0.01936 -0.00049
Se26 0.16329 -0.04063 -0.00178
Se27 -0.07598 -0.03966 -0.05965
Se28 -0.16066 -0.02506 0.00008
Se29 0.14218 -0.00107 0.00690
Se30 -0.09101 -0.05342 -0.04695
Se31 0.08073 -0.04768 0.07087
Se32 -0.17252 -0.01279 -0.01341
Se33 0.14000 -0.02511 0.00002
Se34 -0.13532 -0.04887 -0.07626
Se35 0.10993 -0.04278 0.06668
Se36 0.17691 -0.03728 0.01195
Sn1 0.00684 0.05477 0.00031
Sn2 0.03551 0.04816 0.04440
Sn3 -0.01015 0.04427 -0.01954
Sn4 -0.00715 0.05585 0.00003
Sn5 0.00715 0.05585 -0.00003
Sn6 0.01015 0.04427 0.01954
Sn7 -0.03551 0.04816 -0.04440
Sn8 -0.00684 0.05477 -0.00031

strain yy +1%
stress 0.5170 0.6525 0.5166 0.0000 0.0033 0.0000
ε∞ 6.119905 6.251948 6.210448 0.000000 -0.053061 0.000000
O1 0.02309 0.01343 0.09887
O2 -0.09735 -0.03085 0.03155
O3 -0.02309 0.01343 -0.09887
O4 0.09735 -0.03085 -0.03155
Si1 0.01319 -0.00259 -0.00573
Si2 -0.00891 0.00156 0.00683
Si3 -0.10546 -0.04820 0.02497
Si4 0.00000 0.00117 0.00000
Si5 -0.01777 0.07677 -0.12293
Si6 0.01259 -0.01069 0.01247
Si7 0.10546 -0.04820 -0.02497
Si8 0.00891 0.00156 -0.00683
Si9 -0.01319 -0.00259 0.00573
Si10 0.00000 -0.01085 0.00000
Si11 -0.01259 -0.01069 -0.01247
Si12 0.01777 0.07677 0.12293
Se1 0.02354 0.01045 0.04787
Se2 -0.00547 -0.03006 -0.05359
Se3 0.05053 -0.00257 -0.01969
Se4 -0.04304 -0.02059 0.02982
Se5 0.01735 0.02037 0.05126
Se6 -0.04404 0.03171 -0.05571
Se7 0.04879 -0.03035 -0.02922
Se8 -0.05469 -0.01198 0.02501
Se9 -0.02020 0.00492 -0.05752
Se10 0.05904 -0.04346 -0.04937
Se11 -0.05018 -0.01389 0.01746
Se12 0.02843 0.01921 0.05840
Se13 -0.02759 0.02359 -0.04799
Se14 0.03046 -0.00676 -0.01111
Se15 -0.05030 0.02303 0.00760
Se16 0.01794 0.00329 0.04877
Se17 -0.02634 0.02771 -0.02815
Se18 0.05619 -0.00172 -0.01753
Se19 0.02634 0.02771 0.02815
Se20 -0.01794 0.00329 -0.04877
Se21 0.05030 0.02303 -0.00760
Se22 -0.03046 -0.00676 0.01111
Se23 0.02759 0.02359 0.04799
Se24 -0.02843 0.01921 -0.05840
Se25 0.05018 -0.01389 -0.01746
Se26 -0.05904 -0.04346 0.04937
Se27 0.02020 0.00492 0.05752
Se28 0.05469 -0.01198 -0.02501
Se29 -0.04879 -0.03035 0.02922
Se30 0.04404 0.03171 0.05571
Se31 -0.01735 0.02037 -0.05126
Se32 0.04304 -0.02059 -0.02982
Se33 -0.05053 -0.00257 0.01969
Se34 0.00547 -0.03006 0.05359
Se35 -0.02354 0.01045 -0.04787
Se36 -0.05619 -0.00172 0.01753
Sn1 -0.03877 0.00275 0.03179
Sn2 0.01527 -0.00778 0.02732
Sn3 -0.01099 0.01233 -0.01515
Sn4 0.00984 -0.00480 -0.00212
Sn5 -0.00984 -0.00480 0.00212
Sn6 0.01099 0.01233 0.01515
Sn7 -0.01527 -0.00778 -0.02732
Sn8 0.03877 0.00275 -0.03179

strain yy -1%
stress -0.5438 -0.6700 -0.5430 0.0000 -0.0045 0.0000
ε∞ 6.164127 6.199114 6.249853 0.000000 -0.052930 0.000000
O1 -0.02507 -0.01326 -0.10481
O2 0.10001 0.03343 -0.03606
O3 0.02507 -0.01326 0.10481
O4 -0.10001 0.03343 0.03606
Si1 -0.01383 0.00302 0.00652
Si2 0.00980 -0.00124 -0.00861
Si3 0.11024 0.04762 -0.02642
Si4 0.00000 -0.00055 0.00000
Si5 0.01910 -0.07912 0.12947
Si6 -0.01299 0.01183 -0.01411
Si7 -0.11024 0.04762 0.02642
Si8 -0.00980 -0.00124 0.00861
Si9 0.01383 0.00302 -0.00652
Si10 0.00000 0.01082 0.00000
Si11 0.01299 0.01183 0.01411
Si12 -0.01910 -0.07912 -0.12947
Se1 -0.02299 -0.00966 -0.04815
Se2 0.00332 0.03278 0.05746
Se3 -0.05355 0.00129 0.01836
Se4 0.04492 0.02013 -0.02903
Se5 -0.01727 -0.01941 -0.05235
Se6 0.04699 -0.03190 0.05751
Se7 -0.05150 0.02891 0.02961
Se8 0.05734 0.01070 -0.02511
Se9 0.02031 -0.00535 0.05815
Se10 -0.06158 0.04413 0.05219
Se11 0.05316 0.01297 -0.01584
Se12 -0.02861 -0.01905 -0.06024
Se13 0.02820 -0.02233 0.05025
Se14 -0.03348 0.00465 0.00977
Se15 0.05286 -0.02549 -0.00546
Se16 -0.01768 -0.00282 -0.04955
Se17 0.02502 -0.02699 0.02968
Se18 -0.05759 0.00124 0.01766
Se19 -0.02502 -0.02699 -0.02968
Se20 0.01768 -0.00282 0.04955
Se21 -0.05286 -0.02549 0.00546
Se22 0.03348 0.00465 -0.00977
Se23 -0.02820 -0.02233 -0.05025
Se24 0.02861 -0.01905 0.06024
Se25 -0.05316 0.01297 0.01584
Se26 0.06158 0.04413 -0.05219
Se27 -0.02031 -0.00535 -0.05815
Se28 -0.05734 0.01070 0.02511
Se29 0.05150 0.02891 -0.02961
Se30 -0.04699 -0.03190 -0.05751
Se31 0.01727 -0.01941 0.05235
Se32 -0.04492 0.02013 0.02903
Se33 0.05355 0.00129 -0.01836
Se34 -0.00332 0.03278 -0.05746
Se35 0.02299 -0.00966 0.04815
Se36 0.05759 0.00124 -0.01766
Sn1 0.04046 -0.00369 -0.03364
Sn2 -0.01701 0.00936 -0.02864
Sn3 0.01113 -0.01210 0.01660
Sn4 -0.01101 0.00521 0.00224
Sn5 0.01101 0.00521 -0.00224
Sn6 -0.01113 -0.01210 -0.01660
Sn7 0.01701 0.00936 0.02864
Sn8 -0.04046 -0.00369 0.03364

strain zz +1%
stress 0.3927 0.5100 1.1759 0.0000 -0.1193 0.0000
ε∞ 6.151218 6.238002 6.260554 0.000000 -0.062877 0.000000
O1 -0.05740 -0.04006 0.07929
O2 -0.10706 -0.00966 0.00673
O3 0.05740 -0.04006 -0.07929
O4 0.10706 -0.00966 -0.00673
Si1 -0.01054 0.07449 0.00968
Si2 0.01210 0.06916 -0.00385
Si3 0.04888 0.08193 -0.00962
Si4 0.00000 0.04006 0.00000
Si5 -0.03298 0.17608 -0.09129
Si6 0.00639 0.06554 0.00268
Si7 -0.04888 0.08193 0.00962
Si8 -0.01210 0.06916 0.00385
Si9 0.01054 0.07449 -0.00968
Si10 0.00000 -0.17977 0.00000
Si11 -0.00639 0.06554 -0.00268
Si12 0.03298 0.17608 0.09129
Se1 -0.00019 -0.01814 0.16389
Se2 -0.01102 -0.02587 -0.07450
Se3 0.06279 -0.03650 -0.10103
Se4 -0.06259 -0.02742 0.08892
Se5 0.00615 -0.00658 0.13753
Se6 -0.00344 -0.03477 -0.14849
Se7 0.06386 -0.03552 -0.07075
Se8 -0.05823 -0.03836 0.09161
Se9 0.00884 -0.03443 -0.17633
Se10 0.04254 -0.05534 -0.08228
Se11 -0.06802 -0.04276 0.08634
Se12 0.00556 -0.02021 0.16154
Se13 0.00571 -0.00917 -0.13785
Se14 0.06894 -0.04066 -0.12664
Se15 -0.07632 -0.04274 0.11183
Se16 0.00643 -0.02111 0.13228
Se17 0.01547 0.00379 -0.15366
Se18 0.05698 -0.03163 -0.07212
Se19 -0.01547 0.00379 0.15366
Se20 -0.00643 -0.02111 -0.13228
Se21 0.07632 -0.04274 -0.11183
Se22 -0.06894 -0.04066 0.12664
Se23 -0.00571 -0.00917 0.13785
Se24 -0.00556 -0.02021 -0.16154
Se25 0.06802 -0.04276 -0.08634
Se26 -0.04254 -0.05534 0.08228
Se27 -0.00884 -0.03443 0.17633
Se28 0.05823 -0.03836 -0.09161
Se29 -0.06386 -0.03552 0.07075
Se30 0.00344 -0.03477 0.14849
Se31 -0.00615 -0.00658 -0.13753
Se32 0.06259 -0.02742 -0.08892
Se33 -0.06279 -0.03650 0.10103
Se34 0.01102 -0.02587 0.07450
Se35 0.00019 -0.01814 -0.16389
Se36 -0.05698 -0.03163 0.07212
Sn1 0.05413 0.02729 -0.02712
Sn2 -0.00330 0.04496 0.00225
Sn3 -0.00473 0.04968 -0.00151
Sn4 -0.01051 0.04788 0.01326
Sn5 0.01051 0.04788 -0.01326
Sn6 0.00473 0.04968 0.00151
Sn7 0.00330 0.04496 -0.00225
Sn8 -0.05413 0.02729 0.02712

strain zz -1%
stress -0.4174 -0.5500 -1.2299 0.0000 0.1399 0.0000
ε∞ 6.133972 6.214454 6.201002 0.000000 -0.043747 0.000000
O1 0.05840 0.04322 -0.08074
O2 0.11265 0.01261 -0.01302
O3 -0.05840 0.04322 0.08074
O4 -0.11265 0.01261 0.01302
Si1 0.01177 -0.08274 -0.01111
Si2 -0.01313 -0.07664 0.00401
Si3 -0.05285 -0.09016 0.01572
Si4 0.00000 -0.04589 0.00000
Si5 0.03615 -0.19265 0.09050
Si6 -0.00610 -0.07274 -0.00413
Si7 0.05285 -0.09016 -0.01572
Si8 0.01313 -0.07664 -0.00401
Si9 -0.01177 -0.08274 0.01111
Si10 0.00000 0.19120 0.00000
Si11 0.00610 -0.07274 0.00413
Si12 -0.03615 -0.19265 -0.09050
Se1 0.00502 0.02236 -0.16916
Se2 0.00853 0.02841 0.07548
Se3 -0.06965 0.03945 0.10623
Se4 0.06809 0.02892 -0.09275
Se5 -0.00293 0.00986 -0.14019
Se6 0.00172 0.04103 0.15333
Se7 -0.06929 0.03668 0.07358
Se8 0.06368 0.04034 -0.09624
Se9 -0.01360 0.03872 0.18129
Se10 -0.04519 0.05757 0.08487
Se11 0.07452 0.04590 -0.08963
Se12 -0.00128 0.02483 -0.16743
Se13 -0.01024 0.01353 0.14264
Se14 -0.07794 0.04314 0.13620
Se15 0.08257 0.04710 -0.11805
Se16 -0.00248 0.02426 -0.13449
Se17 -0.02091 -0.00075 0.16027
Se18 -0.06094 0.03495 0.07752
Se19 0.02091 -0.00075 -0.16027
Se20 0.00248 0.02426 0.13449
Se21 -0.08257 0.04710 0.11805
Se22 0.07794 0.04314 -0.13620
Se23 0.01024 0.01353 -0.14264
Se24 0.00128 0.02483 0.16743
Se25 -0.07452 0.04590 0.08963
Se26 0.04519 0.05757 -0.08487
Se27 0.01360 0.03872 -0.18129
Se28 -0.06368 0.04034 0.09624
Se29 0.06929 0.03668 -0.07358
Se30 -0.00172 0.04103 -0.15333
Se31 0.00293 0.00986 0.14019
Se32 -0.06809 0.02892 0.09275
Se33 0.06965 0.03945 -0.10623
Se34 -0.00853 0.02841 -0.07548
Se35 -0.00502 0.02236 0.16916
Se36 0.06094 0.03495 -0.07752
Sn1 -0.06011 -0.02954 0.03190
Sn2 0.00331 -0.05124 -0.00190
Sn3 0.00442 -0.05542 0.00291
Sn4 0.01090 -0.05365 -0.01505
Sn5 -0.01090 -0.05365 0.01505
Sn6 -0.00442 -0.05542 -0.00291
Sn7 -0.00331 -0.05124 0.00190
Sn8 0.06011 -0.02954 -0.03190

strain yz +2%
stress -0.0253 -0.0247 -0.0456 1.2532 0.0043 0.0071
ε∞ 6.145472 6.228791 6.233931 0.032969 -0.052767 -0.020150
O1 0.18214 0.24930 -0.09564
O2 0.16158 0.04525 -0.04519
O3 0.17616 -0.24264 -0.08794
O4 0.14897 -0.03419 -0.03127
Si1 -0.18511 -0.01700 0.17522
Si2 -0.20107 0.01521 0.17522
Si3 -0.15960 0.04884 0.18256
Si4 -0.23362 -0.00290 0.06757
Si5 -0.11226 -0.27418 0.42435
Si6 -0.18019 0.01748 0.15457
Si7 -0.15967 -0.06502 0.18616
Si8 -0.20247 -0.02668 0.17823
Si9 -0.18374 0.00913 0.17365
Si10 -0.56877 0.01075 -0.37239
Si11 -0.17963 -0.02376 0.15799
Si12 -0.11444 0.24537 0.39770
Se1 0.10647 0.12751 -0.04227
Se2 0.07791 -0.13056 -0.05982
Se3 0.09479 -0.05920 -0.07764
Se4 0.10704 0.07329 -0.06712
Se5 0.12248 0.14163 -0.02172
Se6 0.09179 -0.14881 -0.06141
Se7 0.11364 -0.06438 -0.08020
Se8 0.11268 0.06853 -0.09118
Se9 0.10304 -0.15440 -0.06638
Se10 0.08094 -0.12617 -0.12773
Se11 0.10184 0.05106 -0.09173
Se12 0.10788 0.14916 -0.05050
Se13 0.10126 -0.12528 -0.01888
Se14 0.06729 -0.04373 -0.07751
Se15 0.09268 0.04100 -0.09021
Se16 0.10880 0.14012 -0.05200
Se17 0.08133 -0.08735 0.01499
Se18 0.08775 -0.04661 -0.06006
Se19 0.08387 0.08690 0.00655
Se20 0.10575 -0.13355 -0.04090
Se21 0.08448 -0.04244 -0.08550
Se22 0.07577 0.04439 -0.08273
Se23 0.10296 0.12897 -0.02871
Se24 0.10594 -0.14509 -0.03631
Se25 0.09119 -0.04682 -0.08669
Se26 0.09011 0.13678 -0.13936
Se27 0.10479 0.15839 -0.07803
Se28 0.10293 -0.06590 -0.08232
Se29 0.12451 0.07075 -0.08855
Se30 0.09288 0.15666 -0.07704
Se31 0.11984 -0.13997 -0.01067
Se32 0.09875 -0.07139 -0.05911
Se33 0.10391 0.05921 -0.08394
Se34 0.08299 0.14055 -0.06920
Se35 0.10359 -0.12396 -0.03126
Se36 0.09494 0.05091 -0.06698
Sn1 -0.19824 0.07963 0.04711
Sn2 -0.21180 0.05041 0.07712
Sn3 -0.22019 -0.03080 0.09113
Sn4 -0.22884 -0.01173 0.09206
Sn5 -0.22693 0.00595 0.09152
Sn6 -0.22073 0.02348 0.08654
Sn7 -0.21096 -0.05731 0.08196
Sn8 -0.19939 -0.08483 0.05388

strain yz -2%
stress -0.0253 -0.0247 -0.0456 -1.2532 0.0043 -0.0071
ε∞ 6.145401 6.228791 6.233795 -0.032987 -0.052728 0.020338
O1 -0.17616 -0.24263 0.08794
O2 -0.14897 -0.03419 0.03127
O3 -0.18214 0.24930 0.09565
O4 -0.16158 0.04525 0.04519
Si1 0.18374 0.00913 -0.17365
Si2 0.20247 -0.02668 -0.17823
Si3 0.15967 -0.06502 -0.18616
Si4 0.23362 -0.00290 -0.06757
Si5 0.11444 0.24537 -0.39770
Si6 0.17963 -0.02376 -0.15799
Si7 0.15960 0.04884 -0.18256
Si8 0.20107 0.01521 -0.17522
Si9 0.18511 -0.01700 -0.17522
Si10 0.56877 0.01075 0.37239
Si11 0.18019 0.01748 -0.15457
Si12 0.11226 -0.27418 -0.42435
Se1 -0.10359 -0.12396 0.03126
Se2 -0.08299 0.14055 0.06920
Se3 -0.10391 0.05921 0.08394
Se4 -0.09875 -0.07139 0.05911
Se5 -0.11984 -0.13997 0.01067
Se6 -0.09288 0.15666 0.07704
Se7 -0.12451 0.07075 0.08855
Se8 -0.10293 -0.06590 0.08232
Se9 -0.10479 0.15839 0.07803
Se10 -0.09011 0.13678 0.13936
Se11 -0.09119 -0.04682 0.08669
Se12 -0.10594 -0.14509 0.03631
Se13 -0.10296 0.12897 0.02872
Se14 -0.07577 0.04439 0.08273
Se15 -0.08448 -0.04244 0.08550
Se16 -0.10575 -0.13355 0.04090
Se17 -0.08387 0.08690 -0.00655
Se18 -0.09494 0.05091 0.06698
Se19 -0.08133 -0.08735 -0.01499
Se20 -0.10880 0.14012 0.05200
Se21 -0.09268 0.04100 0.09021
Se22 -0.06729 -0.04373 0.07751
Se23 -0.10126 -0.12528 0.01888
Se24 -0.10788 0.14916 0.05050
Se25 -0.10184 0.05106 0.09173
Se26 -0.08094 -0.12617 0.12773
Se27 -0.10304 -0.15440 0.06638
Se28 -0.11268 0.06853 0.09118
Se29 -0.11364 -0.06438 0.08020
Se30 -0.09179 -0.14881 0.06141
Se31 -0.12248 0.14163 0.02172
Se32 -0.10704 0.07329 0.06712
Se33 -0.09479 -0.05920 0.07764
Se34 -0.07791 -0.13056 0.05982
Se35 -0.10647 0.12751 0.04227
Se36 -0.08775 -0.04661 0.06006
Sn1 0.19939 -0.08483 -0.05388
Sn2 0.21096 -0.05731 -0.08196
Sn3 0.22073 0.02348 -0.08654
Sn4 0.22693 0.00595 -0.09152
Sn5 0.22884 -0.01173 -0.09206
Sn6 0.22019 -0.03080 -0.09113
Sn7 0.21180 0.05041 -0.07712
Sn8 0.19824 0.07963 -0.04711

strain xz +2%
stress 0.2112 -0.0191 -0.2855 0.0000 1.0966 0.0000
ε∞ 6.150627 6.229509 6.223367 0.000000 0.009195 0.000000
O1 0.30285 0.17085 -0.11366
O2 -0.11653 0.14866 -0.26732
O3 -0.30285 0.17085 0.11366
O4 0.11653 0.14866 0.26732
Si1 -0.01499 -0.19507 -0.01125
Si2 -0.01015 -0.20064 0.01520
Si3 0.00960 -0.15921 0.04170
Si4 0.00000 -0.22891 0.00000
Si5 0.03957 -0.13236 -0.05722
Si6 -0.01446 -0.19162 0.00444
Si7 -0.00960 -0.15921 -0.04170
Si8 0.01015 -0.20064 -0.01520
Si9 0.01499 -0.19507 0.01125
Si10 0.00000 -0.52287 0.00000
Si11 0.01446 -0.19162 -0.00444
Si12 -0.03957 -0.13236 0.05722
Se1 0.18695 0.10380 0.01041
Se2 -0.16914 0.07226 -0.04571
Se3 -0.03343 0.10577 0.19210
Se4 0.00465 0.10575 -0.18898
Se5 0.19567 0.11360 0.00874
Se6 -0.13939 0.08992 -0.02159
Se7 -0.00103 0.11159 0.18635
Se8 0.02612 0.11476 -0.18587
Se9 -0.19166 0.09680 0.00376
Se10 -0.02783 0.08331 0.14009
Se11 0.02336 0.09633 -0.19782
Se12 0.17493 0.10816 0.01935
Se13 -0.18164 0.09509 0.00699
Se14 0.00150 0.08755 0.19578
Se15 0.05650 0.08607 -0.19315
Se16 0.19248 0.10907 0.02350
Se17 -0.19377 0.08709 0.03849
Se18 -0.00710 0.09752 0.19702
Se19 0.19377 0.08709 -0.03849
Se20 -0.19248 0.10907 -0.02350
Se21 -0.05650 0.08607 0.19315
Se22 -0.00150 0.08755 -0.19578
Se23 0.18164 0.09509 -0.00699
Se24 -0.17493 0.10816 -0.01935
Se25 -0.02336 0.09633 0.19782
Se26 0.02783 0.08331 -0.14009
Se27 0.19166 0.09680 -0.00376
Se28 -0.02612 0.11476 0.18587
Se29 0.00103 0.11159 -0.18635
Se30 0.13939 0.08992 0.02159
Se31 -0.19567 0.11360 -0.00874
Se32 -0.00465 0.10575 0.18898
Se33 0.03343 0.10577 -0.19210
Se34 0.16914 0.07226 0.04571
Se35 -0.18695 0.10380 -0.01041
Se36 0.00710 0.09752 -0.19702
Sn1 -0.00042 -0.18998 0.11539
Sn2 -0.08366 -0.20420 -0.00637
Sn3 0.03241 -0.21541 -0.01277
Sn4 0.00498 -0.21958 -0.01387
Sn5 -0.00498 -0.21958 0.01387
Sn6 -0.03241 -0.21541 0.01277
Sn7 0.08366 -0.20420 0.00637
Sn8 0.00042 -0.18998 -0.11539

strain xz -2%
stress -0.2643 -0.0346 0.2329 0.0000 -1.0966 0.0000
ε∞ 6.140614 6.230682 6.244949 0.000000 -0.115176 0.000000
O1 -0.28903 -0.15943 0.10767
O2 0.11967 -0.15961 0.28087
O3 0.28903 -0.15943 -0.10767
O4 -0.11967 -0.15961 -0.28087
Si1 0.01667 0.19478 0.01230
Si2 0.00862 0.20078 -0.01573
Si3 -0.01954 0.15464 -0.03982
Si4 0.00000 0.22978 0.00000
Si5 -0.03959 0.13643 0.04779
Si6 0.01470 0.19261 -0.00332
Si7 0.01954 0.15464 0.03982
Si8 -0.00862 0.20078 0.01573
Si9 -0.01667 0.19478 -0.01230
Si10 0.00000 0.52334 0.00000
Si11 -0.01470 0.19261 0.00332
Si12 0.03959 0.13643 -0.04779
Se1 -0.19243 -0.10469 -0.02101
Se2 0.17564 -0.07218 0.05282
Se3 0.02170 -0.10615 -0.18754
Se4 0.01068 -0.10543 0.18672
Se5 -0.19976 -0.11493 -0.01858
Se6 0.14425 -0.09158 0.02611
Se7 -0.01116 -0.11206 -0.18429
Se8 -0.01455 -0.11428 0.18003
Se9 0.19506 -0.09759 0.00603
Se10 0.02386 -0.08123 -0.13654
Se11 -0.01199 -0.09582 0.19391
Se12 -0.18009 -0.10985 -0.02895
Se13 0.18489 -0.09410 0.00345
Se14 -0.01532 -0.08883 -0.19454
Se15 -0.04844 -0.08614 0.18569
Se16 -0.19864 -0.10886 -0.03370
Se17 0.19026 -0.08730 -0.02362
Se18 -0.00411 -0.09749 -0.19299
Se19 -0.19026 -0.08730 0.02362
Se20 0.19864 -0.10886 0.03370
Se21 0.04844 -0.08614 -0.18569
Se22 0.01532 -0.08883 0.19454
Se23 -0.18489 -0.09410 -0.00345
Se24 0.18009 -0.10985 0.02895
Se25 0.01199 -0.09582 -0.19391
Se26 -0.02386 -0.08123 0.13654
Se27 -0.19506 -0.09759 -0.00603
Se28 0.01455 -0.11428 -0.18003
Se29 0.01116 -0.11206 0.18429
Se30 -0.14425 -0.09158 -0.02611
Se31 0.19976 -0.11493 0.01858
Se32 -0.01068 -0.10543 -0.18672
Se33 -0.02170 -0.10615 0.18754
Se34 -0.17564 -0.07218 -0.05282
Se35 0.19243 -0.10469 0.02101
Se36 0.00411 -0.09749 0.19299
Sn1 -0.01297 0.18960 -0.11020
Sn2 0.08678 0.20607 0.01473
Sn3 -0.03404 0.21609 0.00952
Sn4 -0.00519 0.21999 0.01322
Sn5 0.00519 0.21999 -0.01322
Sn6 0.03404 0.21609 -0.00952
Sn7 -0.08678 0.20607 -0.01473
Sn8 0.01297 0.18960 0.11020

strain xy +2%
stress -0.0466 -0.0243 -0.0251 0.0070 -0.0057 1.2599
ε∞ 6.145311 6.228942 6.234267 0.023255 -0.053301 0.033964
O1 0.02578 0.01884 0.15647
O2 0.09360 -0.24259 0.17382
O3 0.03820 -0.02487 0.17361
O4 0.08917 0.23698 0.16847
Si1 -0.18097 0.02708 -0.17748
Si2 -0.17706 -0.00650 -0.19983
Si3 -0.38770 -0.21274 -0.14354
Si4 -0.07185 0.00365 -0.23158
Si5 -0.19194 -0.04180 -0.13542
Si6 -0.17991 0.02897 -0.18637
Si7 -0.41272 0.23716 -0.14233
Si8 -0.17739 0.01884 -0.19861
Si9 -0.17890 -0.01752 -0.17858
Si10 0.36811 -0.01015 -0.57235
Si11 -0.17886 -0.01791 -0.18420
Si12 -0.19690 0.05544 -0.13637
Se1 0.07873 0.06147 0.09792
Se2 0.08726 -0.03486 0.08106
Se3 0.03713 0.13414 0.10416
Se4 0.02268 -0.11744 0.11173
Se5 0.09141 0.04624 0.10535
Se6 0.12941 -0.12218 0.09469
Se7 -0.00584 0.13077 0.11908
Se8 0.04789 -0.14584 0.11269
Se9 0.08040 -0.05356 0.09254
Se10 0.05979 0.15705 0.08750
Se11 0.04043 -0.13852 0.10515
Se12 0.09439 0.07224 0.10104
Se13 0.09369 -0.06653 0.10547
Se14 0.02501 0.09044 0.08182
Se15 0.06417 -0.13611 0.09481
Se16 0.08140 0.05625 0.09980
Se17 0.09675 -0.06868 0.07557
Se18 0.06214 0.15107 0.10303
Se19 0.09019 0.06498 0.06859
Se20 0.08832 -0.05787 0.10719
Se21 0.05549 0.12617 0.09074
Se22 0.03658 -0.09394 0.08593
Se23 0.08511 0.06083 0.09611
Se24 0.10306 -0.07740 0.10995
Se25 0.02801 0.13441 0.10103
Se26 0.07647 -0.16411 0.08854
Se27 0.07336 0.04742 0.08602
Se28 0.03369 0.14048 0.11026
Se29 0.00467 -0.13261 0.12115
Se30 0.11665 0.11328 0.08568
Se31 0.09801 -0.05212 0.11516
Se32 0.01080 0.11617 0.10871
Se33 0.05022 -0.14052 0.10873
Se34 0.08157 0.03755 0.07252
Se35 0.08676 -0.06418 0.10459
Se36 0.07426 -0.15577 0.10514
Sn1 -0.08417 -0.07366 -0.19843
Sn2 -0.08439 0.04345 -0.21445
Sn3 -0.06790 -0.03001 -0.22277
Sn4 -0.09085 0.02050 -0.22701
Sn5 -0.08806 -0.01223 -0.22713
Sn6 -0.07094 0.03410 -0.22510
Sn7 -0.08203 -0.03530 -0.21466
Sn8 -0.09238 0.08154 -0.19560

strain xy -2%
stress -0.0466 -0.0243 -0.0251 -0.0070 -0.0057 -1.2599
ε∞ 6.145531 6.229303 6.234112 -0.023368 -0.053566 -0.034151
O1 -0.03820 -0.02487 -0.17360
O2 -0.08917 0.23698 -0.16847
O3 -0.02578 0.01884 -0.15646
O4 -0.09360 -0.24259 -0.17382
Si1 0.17890 -0.01752 0.17858
Si2 0.17739 0.01884 0.19861
Si3 0.41272 0.23716 0.14233
Si4 0.07185 0.00365 0.23158
Si5 0.19690 0.05544 0.13637
Si6 0.17886 -0.01791 0.18420
Si7 0.38770 -0.21274 0.14354
Si8 0.17706 -0.00650 0.19983
Si9 0.18097 0.02708 0.17748
Si10 -0.36811 -0.01015 0.57235
Si11 0.17991 0.02897 0.18637
Si12 0.19194 -0.04180 0.13542
Se1 -0.08676 -0.06418 -0.10459
Se2 -0.08157 0.03755 -0.07252
Se3 -0.05022 -0.14052 -0.10873
Se4 -0.01080 0.11617 -0.10871
Se5 -0.09801 -0.05212 -0.11516
Se6 -0.11665 0.11328 -0.08568
Se7 -0.00467 -0.13261 -0.12115
Se8 -0.03369 0.14048 -0.11026
Se9 -0.07337 0.04742 -0.08602
Se10 -0.07647 -0.16411 -0.08854
Se11 -0.02801 0.13442 -0.10103
Se12 -0.10306 -0.07740 -0.10995
Se13 -0.08510 0.06083 -0.09611
Se14 -0.03658 -0.09394 -0.08593
Se15 -0.05549 0.12617 -0.09074
Se16 -0.08832 -0.05787 -0.10719
Se17 -0.09019 0.06498 -0.06859
Se18 -0.07426 -0.15577 -0.10514
Se19 -0.09675 -0.06868 -0.07557
Se20 -0.08140 0.05625 -0.09980
Se21 -0.06417 -0.13611 -0.09481
Se22 -0.02501 0.09044 -0.08182
Se23 -0.09369 -0.06653 -0.10547
Se24 -0.09439 0.07224 -0.10104
Se25 -0.04043 -0.13852 -0.10515
Se26 -0.05979 0.15705 -0.08750
Se27 -0.08040 -0.05356 -0.09254
Se28 -0.04789 -0.14584 -0.11269
Se29 0.00584 0.13076 -0.11908
Se30 -0.12941 -0.12218 -0.09469
Se31 -0.09141 0.04624 -0.10535
Se32 -0.02268 -0.11744 -0.11173
Se33 -0.03713 0.13414 -0.10416
Se34 -0.08726 -0.03486 -0.08106
Se35 -0.07873 0.06148 -0.09792
Se36 -0.06214 0.15107 -0.10303
Sn1 0.09238 0.08154 0.19560
Sn2 0.08203 -0.03530 0.21466
Sn3 0.07094 0.03410 0.22510
Sn4 0.08806 -0.01223 0.22713
Sn5 0.09085 0.02050 0.22701
Sn6 0.06790 -0.03001 0.22277
Sn7 0.08439 0.04345 0.21445
Sn8 0.08417 -0.07366 0.19843
```

For the strain xx, ε∞ xx has the slope (6.171157 − 6.113953)/0.02 = 2.8602. The slope of the inverse is −ε∞⁻¹ (slope) ε∞⁻¹. Here and for the indices, ε∞ is the unstrained one of the permittivity's run, from a mesh of 3×3×2, whose xx, yy, zz, yz, xz and xy are 6.1300, 6.2124, 6.2213, 0.0000, -0.0526, 0.0000. With the light's pairs xx, yy, zz, yz, xz and xy as rows and the strains as columns, and averaged over the symmetry, p with the atoms held is:

```
-0.076   0.059  -0.023   0.000  -0.008   0.000
-0.028  -0.068  -0.031   0.000   0.001   0.000
-0.026   0.051  -0.077   0.000   0.013   0.000
 0.000   0.000   0.000  -0.042   0.000  -0.031
-0.019   0.001   0.024   0.000  -0.081   0.000
 0.000   0.000   0.000   0.026   0.000  -0.045
```

The strain's forces shift the atoms by the inverse of the force constants times those forces, and the Raman tensors turn the shifts into a further change of ε∞, 4π/V times their product. That adds:

```
 0.285   0.127   0.218   0.000  -0.005   0.000
 0.175   0.094   0.179   0.000   0.000   0.000
 0.208   0.131   0.290   0.000   0.008   0.000
 0.000   0.000   0.000   0.035   0.000   0.055
 0.061  -0.001  -0.068   0.000   0.056   0.000
 0.000   0.000   0.000  -0.054   0.000   0.046
```

So the whole tensor is:

```
 0.208   0.186   0.196   0.000  -0.013   0.000
 0.147   0.026   0.148   0.000   0.001   0.000
 0.182   0.182   0.213   0.000   0.021   0.000
 0.000   0.000   0.000  -0.007   0.000   0.024
 0.043   0.001  -0.044   0.000  -0.026   0.000
 0.000   0.000   0.000  -0.028   0.000   0.001
```

The strain xz was repeated from a mesh of 5×4×2, which returned these values of ε∞ for its two senses:

```
6.150725 6.229605 6.223593 0.000000 0.009465 0.000000
6.140778 6.231215 6.244889 0.000000 -0.115162 0.000000
```

Its largest entry is p₃₃ = 0.213. The entries with the atoms held miss the crystal's symmetry by up to 0.0002, the tests of the frequencies move the ions' part by up to 0.0002, and the Raman tensors' error by up to 0.0006. That repeat moves its column by up to 0.0003. In quadrature, and rounded up, that is ±0.001. The cutoff and the size of the strains weren't tested.

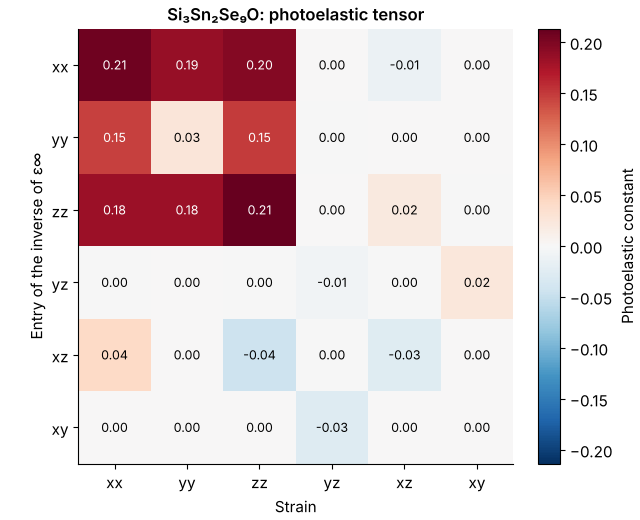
The photoelastic constants of polymorph F2 of Si3Sn2Se9O, with the atoms free: the change of each entry of the inverse of ε∞ for each strain.

The same stresses and forces give the elastic constants in GPa, with the atoms free:

```
40.4  22.8   7.4   0.0  -2.7   0.0
22.8  43.2  22.8   0.0   0.2   0.0
 7.4  22.8  39.2   0.0   2.0   0.0
 0.0   0.0   0.0  23.0   0.0   0.5
-2.7   0.2   2.0   0.0  13.7   0.0
 0.0   0.0   0.0   0.5   0.0  23.8
```

Their inverse gives the strains for a pressure of 1 GPa as -2.0149, -0.1544, -2.0770, 0.0000, -0.0914, 0.0000%. Through p, ε∞ then changes by 0.32104, 0.23450 and 0.32536 along x, y and z, and over 2n that is 0.06483, 0.04704 and 0.06522 in the index for each GPa.

Sound bends light in proportion to n⁶p²/ρv³. The density ρ is 4336 kg/m³, and the speed v of a compression along each axis, taken as √(C/ρ) with that axis's own constant, is 3052, 3157 and 3007 m/s. With the light's polarisation as rows and the sound's direction as columns, the figures in 10⁻¹⁵ s³/kg are:

```
81.08  58.19  75.03
41.75   1.18  44.82
64.83  58.59  93.07
```

That leaves out the coupling to shear waves along an axis of low symmetry.

The error bars are numerical, and rounded up. They leave out the functional's own error, which is usually the larger, and all effects of temperature.

These are this log's own runs. The modes and the unstrained crystal's tensors are from those of the earlier logs, whose wall times name their builds.

```
Our DFT code, r²SCAN+rVV10, the stress and forces of a strained cell: 60 atoms (C2 at rest), 4×4×2 k-points, 500 eV, 58 s (median of 12 runs) on one NVIDIA H100 GPU
Our DFT code, r²SCAN, ε∞ of a strained cell: 60 atoms (C2 at rest), 3×3×2 k-points, 500 eV, 22.5 min (median of 12 runs) on one NVIDIA H100 GPU; the unmoved cell's ε∞ took 15 s, but in a newer build
Our DFT code, r²SCAN, ε∞ of a strained cell, from a finer mesh: 60 atoms (C2 at rest), 5×4×2 k-points, 500 eV, 30.9 min (median of 2 runs) on one NVIDIA H100 GPU
```
